# Isotope shifts of the vibrations: Mn2Si3S9O, polymorph F1

The nominal charges in Mn2Si3S9O are Mn +4, Si +4, S -2 and O -2.

The state of this polymorph that was run is F1-1.

The modes are from r²SCAN+rVV10 with a Hubbard U of 3.35 eV on Mn, in our DFT code. The log of the vibrations tells of the spins and the U.

Changing an isotope changes the masses and leaves the force constants alone, so the shifts show which atoms each line belongs to. The dynamical matrix was built again from the force constants that were calculated for the vibrations at Γ, with each of the elements below in turn given another mass, and modes were paired by the overlap of their eigenvectors. A star marks a pair whose squared overlap is under 0.7, where the new mass mixes neighbouring modes and the shift means little. The masses are physical constants.

| Element | Usual mass (amu) | Substituted mass (amu) |
| --- | --- | --- |
| O | 15.999 | 17.999 |
| Si | 28.085 | 29.974 |
| S | 32.060 | 33.968 |

| cm⁻¹ | Symmetry | O's share (%), and shift with ¹⁸O (cm⁻¹) | Si's share (%), and shift with ³⁰Si (cm⁻¹) | S's share (%), and shift with ³⁴S (cm⁻¹) |
| --- | --- | --- | --- | --- |
| 48.3 | A | 7, -0.20 | 5, -0.08 | 78, -1.09 |
| 65.4 | A | 5, -0.19 | 4, -0.09 | 60, -1.17 |
| 71.0 | A | 1, -0.04 | 6, -0.15 | 51, -1.02 |
| 89.1 | A | 5, -0.29 | 2, -0.06 | 52, -1.36 |
| 95.3 | A | 4, -0.24 | 7, -0.24 | 57, -1.59 |
| 102.8 | A | 0, -0.02 | 6, -0.21 | 55, -1.64 |
| 109.3 | A | 0, -0.03 | 3, -0.13 | 73, -2.36 |
| 112.8 | A | 0, 0.00 | 2, -0.09 | 73, -2.27 |
| 121.8 | A | 8, -0.64 | 16, -0.66 | 61, -2.13 |
| 142.5 | A | 3, -0.31 | 9, -0.45 | 61, -2.55 |
| 148.6 | A | 1, -0.07 | 9, -0.43 | 74, -3.11 |
| 154.0 | A | 3, -0.33 | 28, -1.46 | 56, -2.52 |
| 158.4 | A | 4, -0.41 | 16, -0.85 | 66, -3.00 |
| 182.3 | A | 3, -0.39 | 13, -0.82 | 56, -2.95 |
| 185.1 | A | 5, -0.55 | 20, -1.21 | 63, -3.33 |
| 199.8 | A | 6, -0.79 | 21, -1.40 | 60, -3.44 |
| 222.1 | A | 3, -0.51 | 1, -0.11 | 75, -4.80 |
| 227.3 | A | 6, -0.84 | 17, -1.27 | 71, -4.66 |
| 230.1 | A | 12, -2.01 | 9, -0.68 | 66, -4.42 |
| 240.3 | A | 2, -0.36 | 11, -0.87 | 77, -5.30 |
| 246.5 | A | 3, -0.44 | 9, -0.74 | 77, -5.53 |
| 248.2 | A | 25, -3.32 | 8, -0.62 | 46, -3.03 |
| 269.7 | A | 5, -0.73 | 26, -2.30 | 65, -5.02 |
| 281.4 | A | 5, -1.09 | 4, -0.40 | 72, -5.75 |
| 291.5 | A | 7, -1.26 | 3, -0.27 | 73, -6.09 |
| 305.6 | A | 33, -5.48 | 10, -1.04 | 50, -4.27 |
| 321.8 | A | 25, -4.26 | 5, -0.49 | 59, -5.46 |
| 348.6 | A | 9, -1.50 | 5, -0.60 | 77, -7.57 |
| 375.8 | A | 5, -0.83 | 5, -0.58 | 89, -9.47 |
| 404.5 | A | 4, -0.94 | 13, -1.84 | 82, -9.62 |
| 412.7 | A | 3, -0.64 | 14, -1.68 | 83, -9.51 |
| 437.3 | A | 1, -0.16 | 11, -1.73 | 88, -11.13 |
| 466.2 | A | 0, -0.04 | 12, 0.85* | 87, -12.46 |
| 469.6 | A | 0, -0.11 | 35, -7.80* | 65, -7.68 |
| 510.4 | A | 1, -0.18 | 53, -8.32 | 47, -6.58 |
| 519.5 | A | 1, -0.18 | 60, -9.87 | 39, -5.67 |
| 538.2 | A | 0, -0.04 | 63, -10.79 | 36, -5.41 |
| 548.6 | A | 0, -0.11 | 64, -11.16 | 35, -5.45 |
| 560.4 | A | 0, -0.01 | 65, -11.53 | 35, -5.46 |
| 603.4 | A | 1, -0.18 | 69, -13.20 | 30, -5.17 |
| 671.6 | A | 4, -1.45 | 89, -19.16 | 7, -1.20 |
| 1087.8 | A | 80, -49.68 | 19, -6.60 | 0, -0.08 |

For a small change of mass, or a mode that the element dominates, and unless the mode mixes with a near one of its own symmetry, a shift is close to ω[√(1 − s(1 − m/m′)) − 1], where m and m′ are the two masses and s is the element's share of the kinetic energy. That is exact for a diatomic molecule, and for any mode to first order in the change of mass. For the mode at 1088 cm⁻¹ (A) with ¹⁸O that is 1087.8 × [√(1 − 0.805 × 0.1111) − 1] = -49.77 cm⁻¹, against -49.68 from the whole matrix. The shifts are harmonic, and leave out the change of volume and the disorder of a mixture of isotopes.

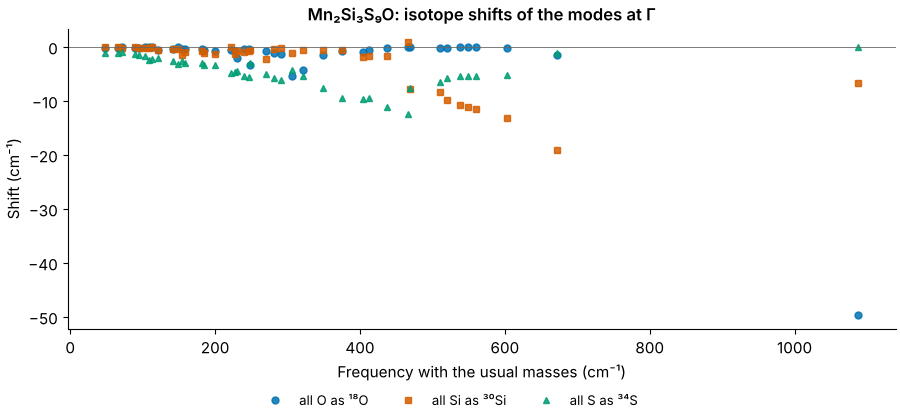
How far each real mode at Γ of polymorph F1 of Mn2Si3S9O moves when all atoms of one element are given another isotope's mass.
